# The statistical mechanics of K6Rb6Tl6Hg7Au7F32

The nominal charges in K6Rb6Tl6Hg7Au7F32 are K +1, Rb +1, Tl +1, Hg +1, Au +1 and F -1. This works out the orderings within each of its polymorphs, which polymorph is lowest at each temperature, and whether it would split into other compounds. These energies come from a learned interatomic potential, not from DFT, and are for static structures at zero pressure. Heights are in meV per atom above the lowest state that the search found. A structure is given by its space group, its conventional cell in Å and degrees, and one atom of each site, with its Wyckoff position and fractional coordinates. Wave vectors and meshes refer to the primitive cell that was calculated, which isn't always the one printed. An atom's neighbours are those within 1.2 times the distance of its nearest, with each distance scaled by the two atoms' covalent radii, and any within the sum of those radii.

## Exchanges

The energy in eV to exchange two atoms and relax, from the cheapest to the dearest exchange tried:
In S1, in a cell of 64 atoms: K with Rb, 0.03 to 0.15; K with Au, 1.63 to 3.20; K with Hg, 1.17 to 2.62; K with Tl, 0.21 to 3.07; Rb with Au, 1.55 to 3.32; Rb with Hg, 1.16 to 2.88; Rb with Tl, 0.17 to 1.79; Au with Hg, 0.85 to 1.46; Au with Tl, 2.09 to 4.66; Hg with Tl, 0.17 to 1.60.
In S36, in a cell of 64 atoms: K with Rb, -0.07 to 0.12; K with Au, 1.60 to 4.60; K with Hg, 0.99 to 2.26; K with Tl, 0.95 to 2.30; Rb with Au, 2.45 to 4.32; Rb with Hg, 1.02 to 2.68; Rb with Tl, 0.19 to 2.85; Au with Hg, 0.54 to 1.45; Au with Tl, 1.13 to 2.88; Hg with Tl, 0.11 to 1.48.
In S71, in a cell of 64 atoms: K with Rb, -0.05 to 0.10; K with Au, 1.49 to 3.96; K with Hg, 0.74 to 1.82; K with Tl, 0.29 to 1.83; Rb with Au, 1.29 to 3.46; Rb with Hg, 1.09 to 2.78; Rb with Tl, 0.27 to 2.86; Au with Hg, 0.46 to 1.81; Au with Tl, 1.23 to 4.29; Hg with Tl, 0.19 to 1.82.
In S73, in a cell of 64 atoms: K with Rb, -0.02 to 0.09; K with Au, 1.25 to 3.49; K with Hg, 1.09 to 2.94; K with Tl, 0.16 to 2.19; Rb with Au, 2.28 to 3.33; Rb with Hg, 1.37 to 3.16; Rb with Tl, 0.15 to 2.74; Au with Hg, 1.00 to 1.55; Au with Tl, 0.95 to 4.10; Hg with Tl, 0.17 to 1.76.
In S76, in a cell of 64 atoms: K with Rb, -0.04 to 0.14; K with Au, 0.89 to 3.49; K with Hg, 1.04 to 2.03; K with Tl, 0.56 to 1.78; Rb with Au, 1.79 to 3.75; Rb with Hg, 0.81 to 3.02; Rb with Tl, 0.28 to 1.89; Au with Hg, 0.49 to 1.59; Au with Tl, 1.06 to 3.84; Hg with Tl, 0.18 to 1.58.
In S82, in a cell of 64 atoms: K with Rb, -0.02 to 0.14; K with Au, 1.29 to 4.08; K with Hg, 0.81 to 2.74; K with Tl, 0.28 to 2.06; Rb with Au, 1.84 to 4.47; Rb with Hg, 1.44 to 2.69; Rb with Tl, 0.08 to 2.02; Au with Hg, 0.67 to 1.33; Au with Tl, 0.96 to 4.67; Hg with Tl, 0.18 to 1.75.
In S102, in a cell of 64 atoms: K with Rb, -0.01 to 0.11; K with Au, 1.69 to 3.15; K with Hg, 0.88 to 2.47; K with Tl, 0.05 to 2.52; Rb with Au, 1.97 to 3.67; Rb with Hg, 1.40 to 2.94; Rb with Tl, -0.17 to 2.82; Au with Hg, 0.45 to 1.56; Au with Tl, 1.42 to 4.10; Hg with Tl, 0.29 to 1.15.
In S110, in a cell of 64 atoms: K with Rb, -0.09 to 0.18; K with Au, 1.36 to 2.97; K with Hg, 0.80 to 2.91; K with Tl, 0.56 to 2.65; Rb with Au, 1.71 to 3.55; Rb with Hg, 1.21 to 2.76; Rb with Tl, 1.32 to 2.51; Au with Hg, -0.02 to 1.46; Au with Tl, 1.60 to 4.58; Hg with Tl, 0.39 to 1.48.
In S117, in a cell of 64 atoms: K with Rb, 0.04 to 0.18; K with Au, 2.14 to 4.53; K with Hg, 0.86 to 1.86; K with Tl, 0.53 to 2.56; Rb with Au, 2.10 to 3.79; Rb with Hg, 1.67 to 3.45; Rb with Tl, 0.24 to 2.77; Au with Hg, 0.84 to 1.44; Au with Tl, 0.90 to 4.56; Hg with Tl, 0.19 to 1.52.
In S119, in a cell of 64 atoms: K with Rb, -0.14 to 0.13; K with Au, 1.09 to 4.01; K with Hg, 0.96 to 2.36; K with Tl, 0.06 to 1.48; Rb with Au, 1.75 to 5.12; Rb with Hg, 1.18 to 2.96; Rb with Tl, -0.05 to 2.67; Au with Hg, 0.72 to 1.50; Au with Tl, 1.31 to 4.07; Hg with Tl, 0.24 to 1.28.
In S127, in a cell of 64 atoms: K with Rb, -0.04 to 0.16; K with Au, 1.60 to 3.43; K with Hg, 0.77 to 3.00; K with Tl, 0.18 to 1.50; Rb with Au, 1.20 to 3.14; Rb with Hg, 0.86 to 3.01; Rb with Tl, 0.68 to 2.69; Au with Hg, 0.81 to 1.47; Au with Tl, 1.38 to 4.35; Hg with Tl, 0.25 to 0.99.
In S136, in a cell of 64 atoms: K with Rb, -0.13 to 0.17; K with Au, 1.64 to 3.67; K with Hg, 0.86 to 2.79; K with Tl, -0.13 to 2.50; Rb with Au, 2.03 to 4.16; Rb with Hg, 1.35 to 3.24; Rb with Tl, 0.06 to 2.39; Au with Hg, 0.51 to 1.37; Au with Tl, 1.71 to 3.97; Hg with Tl, 0.08 to 0.91.
In S5778, in a cell of 64 atoms: K with Rb, -0.05 to 0.13; K with Au, 0.00 to 1.16; K with Hg, -0.07 to 1.02; K with Tl, -0.05 to 0.31; Rb with Au, 0.05 to 1.03; Rb with Hg, 0.23 to 1.23; Rb with Tl, -0.20 to 0.31; Au with Hg, -0.29 to 0.69; Au with Tl, -0.73 to 0.63; Hg with Tl, 0.16 to 1.05.

## Framework F1

Framework F1 was taken from state S1. In its cell of 64 atoms, K, Rb, Au, Hg and Tl share sites, which gives 27753207637726771200 arrangements. With the shared sites taken as alike it has space group P1, and 1 symmetry operations map the cell on itself. 3824 distinct ones were relaxed. A lattice cluster expansion proposed most of them, by importance sampling, but every energy is the potential's own. In 2573 the atoms left the framework as they relaxed. Most random orderings don't keep this framework.

At 300 K, kT = 0.02585 eV. For F1, the 10 largest terms g exp(−ΔE/kT), with ΔE in eV for the cell of 64 atoms above its lowest ordering, and g the number of arrangements that an ordering stands for:
5817 × exp(−0.1497/0.02585) = 17.78
134.7 × exp(−0.0734/0.02585) = 7.873
138.7 × exp(−0.0787/0.02585) = 6.601
13.41 × exp(−0.0404/0.02585) = 2.812
1287 × exp(−0.1831/0.02585) = 1.08
1 × exp(−0.0000/0.02585) = 1
80.91 × exp(−0.1186/0.02585) = 0.8236
1 × exp(−0.0108/0.02585) = 0.6597
5.769 × exp(−0.0659/0.02585) = 0.4516
1 × exp(−0.0300/0.02585) = 0.3139
The other 3814 orderings add 3.003.
Z = 42.4, so F = −kT ln Z = -0.0969 eV for the cell, or -1.51 meV/atom. The mean ΔE is 0.1072 eV, so S = ln Z + ⟨ΔE⟩/kT = 3.747 + 4.147 = 7.894 k for the cell, against ln 27753207637726771200 = 44.770 k for a random arrangement.

At 900 K, kT = 0.07756 eV. For F1, the 10 largest terms g exp(−ΔE/kT), with ΔE in eV for the cell of 64 atoms above its lowest ordering, and g the number of arrangements that an ordering stands for:
5817 × exp(−0.1497/0.07756) = 844.2
1287 × exp(−0.1831/0.07756) = 121.4
4216 × exp(−0.3039/0.07756) = 83.75
134.7 × exp(−0.0734/0.07756) = 52.27
3.187e+04 × exp(−0.4994/0.07756) = 50.92
138.7 × exp(−0.0787/0.07756) = 50.26
9079 × exp(−0.4415/0.07756) = 30.61
3918 × exp(−0.3850/0.07756) = 27.35
7.75e+05 × exp(−0.7999/0.07756) = 25.72
4548 × exp(−0.4176/0.07756) = 20.86
The other 3814 orderings add 452.3.
Z = 1760, so F = −kT ln Z = -0.5796 eV for the cell, or -9.06 meV/atom. The mean ΔE is 0.2360 eV, so S = ln Z + ⟨ΔE⟩/kT = 7.473 + 3.043 = 10.515 k for the cell, against ln 27753207637726771200 = 44.770 k for a random arrangement.

For F1 against temperature: the mean energy and the free energy of the arrangements (meV/atom above the lowest state, without vibrations), their entropy and heat capacity (k per atom), the lowest ordering's share, and the Warren–Cowley parameters of nearest shared sites (K-Rb, K-Au, K-Hg, K-Tl, Rb-Au, Rb-Hg, Rb-Tl, Au-Hg, Au-Tl, Hg-Tl), which are negative where unlike neighbours are commoner than by chance. Where the atoms' sizes differ much, that shell can miss the longer bonds, and since the parameters are normalised by the overall composition they can then pass their usual bounds. An ordering's symmetry copies count as arrangements here. A random arrangement's entropy is 0.700 k per atom.
100 K: E +0.1, F -0.1, S 0.024, C 0.063, lowest 65%, α 1.00 1.00 1.00 1.00 1.00 1.00 1.00 -3.82 -0.88 1.00; 11% rests on samples worth 2 independent ones
200 K: E +1.0, F -0.6, S 0.091, C 0.101, lowest 12%, α 1.00 1.00 1.00 1.00 1.00 1.00 1.00 -3.82 -0.88 1.00; 72% rests on samples worth 4 independent ones
300 K: E +1.7, F -1.5, S 0.123, C 0.055, lowest 2.4%, α 1.00 1.00 1.00 1.00 1.00 1.00 1.00 -3.82 -0.88 1.00; 92% rests on samples worth 4 independent ones
450 K: E +2.1, F -3.2, S 0.138, C 0.026, lowest 0.5%, α 1.00 1.00 1.00 1.00 1.00 1.00 1.00 -3.82 -0.87 1.00; 97% rests on samples worth 2 independent ones
600 K: E +2.5, F -5.1, S 0.146, C 0.031, lowest 0.2%, α 1.00 1.00 1.00 1.00 1.00 1.00 1.00 -3.83 -0.88 0.99; 99% rests on samples worth 2 independent ones
750 K: E +3.0, F -7.0, S 0.154, C 0.046, lowest 0.1%, α 1.00 1.00 1.00 1.00 1.00 1.00 1.00 -3.82 -0.88 0.98; 99% rests on samples worth 3 independent ones
900 K: E +3.7, F -9.1, S 0.164, C 0.065, lowest 0.1%, α 1.00 1.00 1.00 1.00 1.00 1.00 1.00 -3.81 -0.90 0.97; 99% rests on samples worth 4 independent ones
1050 K: E +4.6, F -11.3, S 0.176, C 0.083, lowest under 0.05%, α 1.00 1.00 1.00 1.00 1.00 1.00 1.00 -3.79 -0.93 0.96; 100% rests on samples worth 6 independent ones
1200 K: E +5.8, F -13.6, S 0.188, C 0.097, lowest under 0.05%, α 1.00 1.00 1.00 1.00 1.00 1.00 1.00 -3.76 -0.96 0.96; 100% rests on samples worth 9 independent ones
1500 K: E +8.6, F -18.8, S 0.211, C 0.113, lowest under 0.05%, α 1.00 1.00 1.00 1.00 1.00 1.00 1.00 -3.70 -1.02 0.95; 100% rests on samples worth 16 independent ones
1800 K: E +11.6, F -24.5, S 0.233, C 0.118, lowest under 0.05%, α 1.00 0.99 0.99 1.00 0.99 1.00 1.00 -3.64 -1.06 0.93; 100% rests on samples worth 20 independent ones

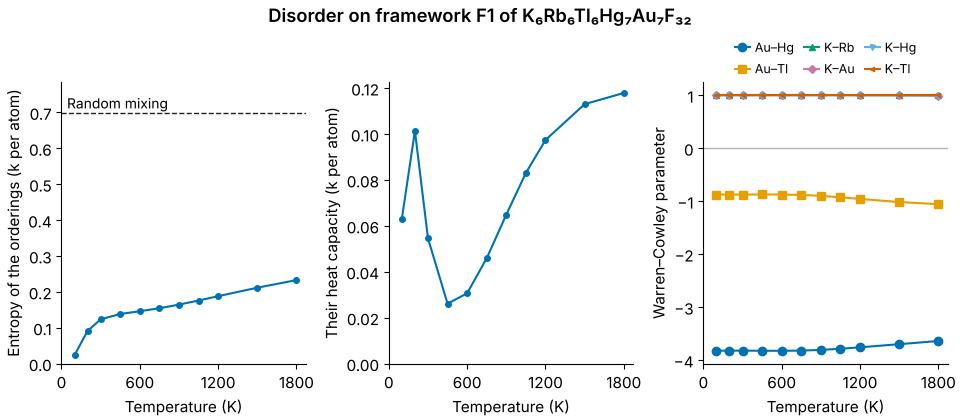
The orderings of framework F1 in equilibrium, without vibrations. Their entropy is 0.123 k per atom at 300 K and 0.164 at 900 K, against 0.700 for random mixing. A negative Warren–Cowley parameter means that unlike neighbours are commoner than by chance (the 6 largest of 10 pairs are shown).

The lowest ordering of F1:
P1; a 6.889, b 11.195, c 16.818, α 71.0, β 80.5, γ 85.3
K 0.304 0.495 0.871
K 0.417 0.155 0.927
K 0.626 0.714 0.405
K 0.348 0.821 0.043
K 0.364 0.867 0.813
K 0.598 0.994 0.545
Rb 0.436 0.334 0.622
Rb 0.897 0.734 0.731
Rb 0.906 0.761 0.963
Rb 0.978 0.523 0.554
Rb 0.094 0.864 0.468
Rb 0.875 0.375 0.797
Tl 0.447 0.657 0.645
Tl 0.781 0.056 0.788
Tl 0.123 0.672 0.271
Tl 0.825 0.397 0.011
Tl 0.792 0.317 0.433
Tl 0.082 0.104 0.589
Hg 0.724 0.926 0.160
Hg 0.928 0.086 0.018
Hg 0.300 0.272 0.380
Hg 0.238 0.056 0.187
Hg 0.327 0.498 0.077
Hg 0.758 0.581 0.182
Hg 0.589 0.068 0.312
Au 0.007 0.149 0.296
Au 0.395 0.498 0.249
Au 0.691 0.324 0.268
Au 0.382 0.266 0.208
Au 0.029 0.416 0.282
Au 0.055 0.324 0.134
Au 0.770 0.167 0.149
F 0.485 0.240 0.482
F 0.293 0.653 0.958
F 0.006 0.913 0.795
F 0.538 0.185 0.769
F 0.423 0.024 0.079
F 0.926 0.546 0.895
F 0.767 0.207 0.568
F 0.660 0.778 0.108
F 0.027 0.696 0.395
F 0.643 0.566 0.043
F 0.467 0.902 0.277
F 0.346 0.640 0.536
F 0.938 0.112 0.440
F 0.092 0.331 0.485
F 0.989 0.198 0.711
F 0.800 0.132 0.891
F 0.052 0.656 0.117
F 0.352 0.054 0.428
F 0.135 0.984 0.950
F 0.597 0.369 0.946
F 0.725 0.748 0.583
F 0.276 0.829 0.623
F 0.079 0.279 0.938
F 0.194 0.539 0.714
F 0.133 0.869 0.189
F 0.603 0.924 0.894
F 0.807 0.730 0.257
F 0.498 0.678 0.761
F 0.634 0.491 0.675
F 0.686 0.475 0.478
F 0.685 0.967 0.705
F 0.733 0.927 0.405
K has 5 to 8 F at 2.50–2.97 Å; Rb has 5 to 8 F at 2.66–3.07 Å; Tl has 3 to 6 F at 2.12–2.83 Å (uncounted ones from 2.79); Hg has 3 or 4 F at 2.13–2.64 Å; Au has 0 or 1 F at 2.29 Å; Tl–Au contacts of 2.66 Å.
Volume 18.89 Å³/atom. Energy 0.0 meV/atom.

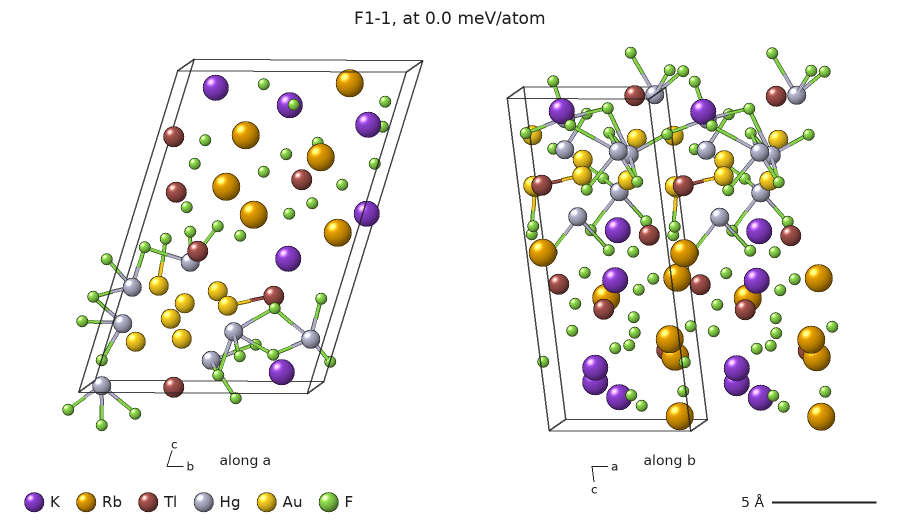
F1-1, at 0.0 meV/atom, seen along a (left) and along b (right), with its conventional cell outlined. The bonds of Rb, K and Tl are left out.

The special quasirandom structure of F1, relaxed:
P1; a 6.842, b 12.255, c 16.777, α 89.3, β 78.5, γ 88.4
K 0.262 0.711 0.028
K 0.885 0.015 0.313
K 0.710 0.829 0.197
K 0.258 0.923 0.848
K 0.008 0.174 0.530
K 0.341 0.337 0.956
Rb 0.749 0.789 0.754
Rb 0.890 0.500 0.091
Rb 0.560 0.324 0.477
Rb 0.406 0.934 0.425
Rb 0.003 0.087 0.016
Rb 0.058 0.551 0.507
Tl 0.400 0.468 0.235
Tl 0.608 0.648 0.393
Tl 0.885 0.848 0.515
Tl 0.174 0.598 0.833
Tl 0.405 0.064 0.648
Tl 0.287 0.389 0.689
Hg 0.371 0.158 0.296
Hg 0.135 0.709 0.281
Hg 0.368 0.714 0.608
Hg 0.752 0.830 0.972
Hg 0.677 0.117 0.831
Hg 0.756 0.283 0.730
Hg 0.869 0.330 0.912
Au 0.106 0.315 0.347
Au 0.562 0.215 0.085
Au 0.297 0.958 0.137
Au 0.187 0.268 0.195
Au 0.670 0.562 0.893
Au 0.528 0.476 0.776
Au 0.924 0.468 0.765
F 0.576 0.143 0.384
F 0.674 0.636 0.007
F 0.070 0.858 0.201
F 0.523 0.002 0.261
F 0.360 0.115 0.913
F 0.145 0.608 0.183
F 0.122 0.073 0.402
F 0.517 0.814 0.911
F 0.030 0.737 0.616
F 0.183 0.531 0.964
F 0.570 0.984 0.745
F 0.709 0.673 0.507
F 0.239 0.283 0.591
F 0.952 0.359 0.461
F 0.083 0.075 0.168
F 0.566 0.054 0.080
F 0.056 0.754 0.897
F 0.663 0.194 0.611
F 0.946 0.863 0.049
F 0.087 0.300 0.087
F 0.341 0.712 0.469
F 0.729 0.805 0.356
F 0.563 0.377 0.083
F 0.898 0.578 0.352
F 0.858 0.987 0.886
F 0.481 0.829 0.099
F 0.363 0.746 0.736
F 0.500 0.671 0.278
F 0.457 0.499 0.392
F 0.358 0.533 0.593
F 0.127 0.822 0.369
F 0.507 0.877 0.576
K has 4 to 7 F at 2.48–2.90 Å; Rb has 4 to 7 F at 2.64–3.07 Å; Tl has 2 to 6 F at 2.12–2.80 Å; Hg has 0 to 5 F at 2.01–2.49 Å (uncounted ones from 2.44); Au has 0 to 4 F at 1.98–2.25 Å; Au–Au contacts of 2.57 Å; Tl–Au contacts of 2.66 Å.
Volume 21.53 Å³/atom. Energy +158.4 meV/atom.

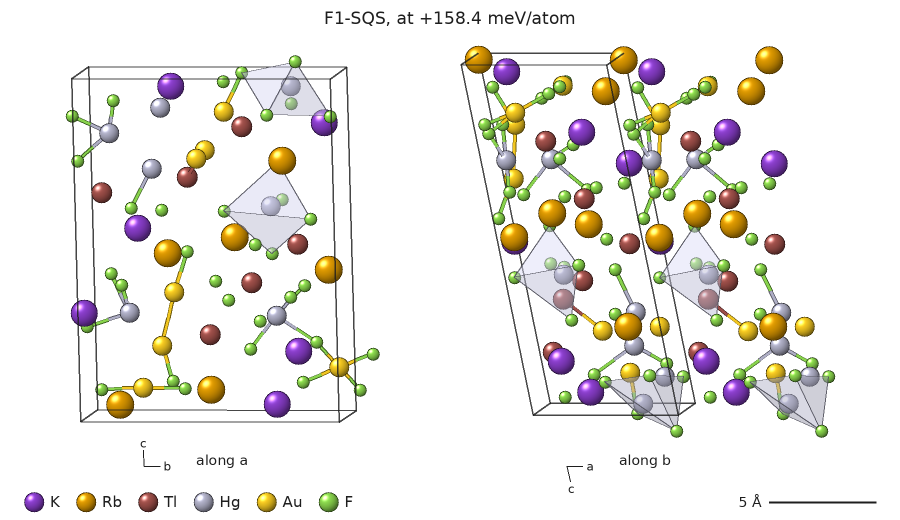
F1-SQS, at +158.4 meV/atom, seen along a (left) and along b (right), with its conventional cell outlined. Polyhedra are drawn round Hg where four to nine neighbours enclose it, and the bonds of Rb, K and Tl are left out.

## Competing phases

878 phases of these elements were relaxed in the same potential. They are known or predicted structures, some with an element swapped. The lowest mixture of them with the composition K6Rb6Tl6Hg7Au7F32, by shares of the atoms, with formation energies in eV per atom:
0.1562 of HgF (I4/mmm), -1.2462
0.0469 of TlF (Pbcm), -1.6805
0.1875 of K2TlF5 (Pnma), -2.5046
0.4688 of KRb2TlF6 (P21/c), -2.5941
0.0281 of HgAu8 (I4/mmm), -0.0108
0.1125 of HgAu3 (I4/mmm), -0.0212
The mixture's formation energy is -1.9618 and that of the lowest state of K6Rb6Tl6Hg7Au7F32 is -1.8500 eV per atom, so the crystal lies 111.8 meV/atom above the mixture at 0 K, without zero-point energy. At 0 K in this potential, K6Rb6Tl6Hg7Au7F32 is unstable against decomposition into HgF, TlF, K2TlF5, KRb2TlF6, HgAu8 and HgAu3. A competing phase that the list lacks would raise that height.

Other phases, with the space group that each started in, its formation energy in eV per atom and its height in meV per atom above that mixture's plane:
HgAu7 (Fm-3m) -0.012, 0
HgAu3 (Pm-3m) -0.021, +1
Au (Fm-3m) 0.000, +3
Au (Immm) 0.000, +3
K3TlF6 (P21/c) -2.593, +3
K3TlF6 (Fd-3) -2.593, +3
HgAu5 (C2/m) -0.012, +3
KRb2TlF6 (Fm-3m) -2.590, +4
TlF (P4/nmm) -1.676, +5
TlF (Aem2) -1.676, +5
HgAu4 (I4/m) -0.012, +6
Hg5Au6 (P63/mcm) -0.030, +7
HgAu3 (P63/mmc) -0.014, +7
Hg3Au13 (Amm2) -0.009, +7
Rb3TlF6 (P21/c) -2.583, +10
Au (P63/mmc) 0.009, +11
Au (Cmcm) 0.009, +11
K3TlF6 (Pn-3) -2.584, +12
Rb3TlF6 (P21/c) -2.577, +16
Rb2TlF5 (Pnma) -2.483, +19
KTl3F6 (P21/c) -2.064, +20
RbTlF3 (P21/c) -2.316, +22
Hg2Au3 (Fdd2) -0.005, +27
RbTlF3 (P-1) -2.310, +28
Hg2Au (I4/mcm) -0.023, +29
KTlF3 (C2/c) -2.310, +29
RbTl3F6 (P21/c) -2.053, +30
Tl3F5 (Pnma) -1.825, +39
KTl3F4 (Pm) -1.960, +41
KF (Fm-3m) -2.916, +45
K2HgF4 (Pbam) -2.347, +46
KTlF4 (P31) -2.303, +50
KTl4F5 (I4/m) -1.886, +51
K5TlF6 (C2/m) -2.694, +54
K4TlF5 (I4) -2.650, +55
K5RbF6 (C2/m) -2.903, +58
HgAu (P63/mmc) 0.019, +59
RbTlF4 (Pca21) -2.291, +59
RbTlF4 (Pbcm) -2.291, +59
K3TlF4 (P4mm) -2.582, +59
K4RbF5 (C2/m) -2.901, +60
K2TlF3 (C2/m) -2.475, +60
KTl5F6 (C2/m) -1.833, +61
HgAu2 (Fd-3m) 0.034, +62
KTlF2 (R-3m) -2.259, +62
KTl2F3 (Immm) -2.045, +62
KTl3F6 (Fm-3m) -2.020, +63
K4HgF6 (R-3c) -2.536, +64
RbHgF3 (Pnma) -2.100, +64
K3RbF4 (Cmmm) -2.896, +64
TlF (Fm-3m) -1.616, +65
Tl4HgF4 (I4/m) -1.436, +66
KTlF4 (Pbcm) -2.285, +67
TlHgF3 (Pbam) -1.586, +68
K2RbF3 (C2/m) -2.892, +68
TlHgF3 (Pnma) -1.585, +68
KHgF3 (Pnma) -2.097, +70
KHgF3 (Pmma) -2.096, +70
Rb2HgF4 (Cmce) -2.320, +70
Rb3TlF6 (Fm-3m) -2.522, +71
RbTlF3 (Fm-3m) -2.267, +71
Tl2HgF2 (I4/mmm) -1.288, +72
RbTl5F6 (C2/m) -1.821, +72
Hg7Au3 (Im-3m) 0.017, +72
Hg3Au (P63cm) 0.014, +72
RbTl4F5 (I4/m) -1.863, +73
KTlF4 (P21/m) -2.279, +73
Hg5Au2 (C2/c) 0.018, +74
Rb3Hg2F7 (I4/mmm) -2.222, +74
Rb4HgF6 (R-3c) -2.522, +74
Rb4Hg3F10 (I4/mmm) -2.183, +75
RbTlF2 (Pmc21) -2.244, +75
KRbF2 (R-3m) -2.883, +76
TlF2 (C2/c) -1.849, +76
Rb2HgF4 (I4/mmm) -2.314, +77
Hg (P-1) 0.000, +77
KHgF3 (P63/mmc) -2.089, +77
Hg12Au (P-1) 0.006, +77
RbTl2F3 (Pmc21) -2.028, +78
RbHgF3 (Pm-3m) -2.086, +78
RbTlF4 (P4/nmm) -2.272, +79
TlHgF3 (P1) -1.575, +79
K2HgF4 (Fdd2) -2.314, +79
K3TlF6 (Fm-3m) -2.516, +80
Tl3F4 (R-3m) -1.705, +81
Hg (I4/mmm) 0.004, +82
Hg (P6/mmm) 0.006, +83
TlF2 (P21/c) -1.842, +83
Tl2F3 (C2/m) -1.744, +84
KRb2F3 (Immm) -2.872, +86
Hg3F2 (Fdd2) -0.926, +86
K6HgF8 (R-3) -2.609, +88
Hg (R-3m) 0.011, +88
Rb4TlF5 (I4) -2.612, +89
Hg5Au (Cm) 0.025, +90
Rb2TlF3 (C2/m) -2.442, +90
Rb3TlF4 (I4/mmm) -2.548, +90
KRb3F4 (Cmmm) -2.868, +90
KRb4F5 (Immm) -2.866, +91
RbHgF3 (P63/mmc) -2.073, +92
KRb5F6 (C2/m) -2.865, +92
Rb5TlF6 (C2/m) -2.651, +93
TlHgF3 (Pm-3m) -1.559, +94
KTl2F7 (C2/m) -2.133, +97
RbF (Fm-3m) -2.859, +98
Hg6Au (Cmcm) 0.031, +98
Hg15Au (P-6m2) 0.026, +99
KHgF2 (Pm) -2.002, +102
K2HgF4 (I4/mmm) -2.287, +106
RbTl2F7 (Cmmm) -2.123, +107
K3Hg2F7 (I4/mmm) -2.190, +108
KF (Pm-3m) -2.851, +110
K3Rb2F5 (C2/m) -2.848, +111
TlHg2F (Pmmn) -0.767, +112
K4Hg3F10 (I4/mmm) -2.147, +112
Hg2F (P1) -0.741, +115
Rb6HgF8 (R-3) -2.577, +116
Hg8F (I4/mmm) -0.221, +116
K2Hg3F8 (C2/m) -1.926, +118
RbHgF2 (Pm) -1.983, +118
Rb3TlF6 (I4/mmm) -2.474, +119
Rb2Hg3F8 (C2/m) -1.923, +120
RbTl3F10 (P63mc) -2.054, +124
KTl2F7 (Cmmm) -2.107, +124
KHgF3 (Pm-3m) -2.042, +124
Tl2Hg3F8 (C2/m) -1.525, +125
KHg2F5 (Cmcm) -1.841, +126
HgF2 (Fm-3m) -1.509, +127
HgF2 (Immm) -1.509, +127
HgF2 (Cmce) -1.509, +127
TlHg2F5 (Cmcm) -1.520, +127
TlHg15 (P4/mmm) -0.003, +128
RbHg2F5 (Cmcm) -1.837, +129
TlHg3F7 (C2/m) -1.512, +132
TlHg15 (P-6m2) 0.002, +134
KHg3F7 (C2/m) -1.743, +134
HgF2 (Pnma) -1.502, +134
Tl2F5 (P63mc) -1.860, +135
RbHg3F7 (C2/m) -1.739, +137
TlHgF (R-3m) -1.008, +138
RbTl3F10 (Pmma) -2.039, +139
TlHg11 (Immm) -0.008, +142
TlHg11 (P6/mmm) -0.006, +144
TlHg10 (C2/m) -0.011, +146
Rb2TlHgF6 (Fm-3m) -2.102, +149
RbF (Pm-3m) -2.801, +156
TlHg8 (I4/mmm) -0.012, +161
TlHg7 (Fm-3m) -0.009, +176
Tl2Hg17 (R-3m) 0.008, +176
TlHg3F8 (Pm-3m) -1.530, +179
RbHg5F11 (C2/m) -1.611, +181
K5Hg3F12 (P-62m) -2.155, +183
KHg2F (P4/nmm) -1.336, +184
Hg4Au (Pm-3m) 0.126, +188
KHg18 (P1) -0.063, +195
KRb4Hg3F12 (Im-3m) -2.141, +195
Rb5Hg3F12 (P-62m) -2.137, +198
TlF3 (Pnma) -1.848, +200
TlHg5 (Pmmn) -0.014, +208
RbTl4F12 (Im-3) -1.915, +218
Tl2Hg13 (R-3m) 0.025, +218
Tl2HgF8 (C2/m) -1.717, +218
TlHg6 (P4/mmm) 0.018, +219
Rb3Hg4F12 (Im-3m) -1.874, +220
KHg17 (C2/m) -0.047, +220
KTl4F12 (Im-3) -1.913, +220
TlHgF5 (C2/c) -1.643, +228
K3Hg4F12 (Im-3) -1.866, +230
TlF3 (R-3c) -1.814, +234
TlAu5 (P6/mmm) 0.079, +239
RbHg11 (Pm-3m) -0.117, +245
KHg11 (Pm-3m) -0.115, +248
TlF3 (Cmcm) -1.794, +254
TlHg2Au (P21/m) -0.021, +255
RbHg13 (Fm-3c) -0.064, +258
Tl2Hg7 (P-31m) -0.012, +258
TlHgAu2 (Pnma) 0.004, +261
Tl2F5 (C2/c) -1.733, +263
KHg13 (Fm-3c) -0.052, +270
Tl2Au7 (R-3m) 0.063, +275
Rb4HgF7 (C2/m) -2.306, +275
TlHg3 (Pm-3m) -0.019, +276
TlHg3 (P63/mmc) -0.016, +278
KRb2HgF6 (P21/c) -2.226, +282
K3HgF6 (P21/c) -2.226, +283
KAu12 (I4/mmm) 0.012, +284
Tl3Hg8 (C2/m) -0.021, +293
TlAu3 (C2/m) 0.055, +294
TlHg3 (C222) 0.000, +294
KHgAu10 (Pmmm) -0.005, +296
K4HgF7 (C2/m) -2.288, +296
Rb3HgF6 (P21/c) -2.210, +296
Tl3F8 (Pm-3m) -1.714, +300
K2Hg2Au15 (R-3m) -0.070, +309
RbHgAu10 (Pmmm) 0.010, +310
K6Hg3F14 (P3) -2.082, +313
Rb6Hg3F14 (P3) -2.073, +320
Rb2Hg17 (R-3m) -0.116, +321
TlAu3 (Pmmn) 0.083, +321
Tl3Hg7 (C2/m) -0.016, +321
KHg4F10 (I4/mmm) -1.540, +325
K2Hg17 (R-3m) -0.111, +327
Rb2Hg2Au15 (R-3m) -0.050, +328
K2AuF4 (P21/c) -2.053, +330
Rb2Hg16Au (R3m) -0.103, +330
Rb4Hg3F12 (R-3m) -1.940, +334
TlHgAu (C2/m) -0.003, +339
K2HgF5 (C2/c) -2.056, +340
TlHg2 (Immm) -0.024, +343
Rb2HgF5 (C2/c) -2.046, +348
TlAu2 (Fd-3m) 0.035, +352
KHg8 (I4/mmm) -0.105, +353
KTlAu10 (Pmmm) -0.019, +354
K4Rb3F8 (C2/m) -2.567, +356
KHg3F8 (Cm) -1.563, +359
RbHg3F8 (Cm) -1.561, +360
RbHg8 (I4/mmm) -0.093, +364
Rb2Au17 (R-3m) -0.004, +366
KRb2AuF6 (Fm-3m) -2.132, +368
K3Rb4F8 (C2/m) -2.555, +368
TlAu2 (P63/mmc) 0.051, +368
RbTlAu10 (Pmmm) -0.004, +369
K2HgF5 (P-1) -2.025, +371
KAuF4 (I4/mcm) -1.824, +372
KAuF4 (P2/c) -1.824, +372
KAuF4 (C2/c) -1.824, +372
RbTl2F8 (C2/m) -1.872, +374
RbAuF4 (I4/mcm) -1.814, +380
RbAuF4 (C2/c) -1.814, +380
RbAuF4 (P2/c) -1.814, +380
Tl3Hg5 (P4/mmm) -0.021, +381
KTl2F8 (C2/m) -1.864, +384
Tl3Hg5 (Cmmm) -0.016, +387
KHg7 (I4/mmm) -0.117, +388
RbAuF4 (Immm) -1.805, +389
RbHg6 (Pnma) -0.167, +399
KHg6 (Pnma) -0.168, +399
K4Au3F12 (Im-3) -1.863, +401
Tl2Hg3 (I4/mmm) -0.020, +404
KHg2F6 (C2/m) -1.605, +412
KTl2Au9 (R-3m) -0.040, +412
Rb4Au3F12 (Im-3) -1.846, +416
Tl5Hg7 (C2/m) -0.016, +423
RbHg7 (P-6m2) -0.082, +423
Tl3Au5 (P-1) 0.067, +424
RbTl2Au9 (R-3m) -0.023, +428
TlAuF4 (C2/c) -1.338, +430
Tl3Hg4 (Immm) -0.019, +431
KRb4F6 (R-3c) -2.477, +431
Tl2Hg3 (Cmce) 0.013, +438
KHgF4 (I4/mcm) -1.770, +438
Tl2Au3 (Fdd2) 0.064, +444
Rb3AuF7 (P4/mbm) -2.047, +444
K2Hg13 (R-3m) -0.089, +445
KHgF4 (Fddd) -1.760, +447
RbHgF4 (C2/c) -1.758, +448
Tl9Hg11 (Cm) -0.018, +450
RbHg2F6 (P-31m) -1.557, +459
Rb3Hg2F9 (P-3m1) -1.852, +462
Tl4Hg5 (P63/mcm) 0.000, +463
K2Rb2F5 (Cmce) -2.434, +464
KAu5 (P6/mmm) -0.120, +467
Rb5F6 (C2/m) -2.440, +467
Tl6Hg7 (R-3m) -0.009, +469
K3Hg16 (P4/nnc) -0.147, +472
Tl2Au3 (P-3m1) 0.096, +476
Tl3Au4 (P21/m) 0.071, +477
Tl6Au7 (R-3m) 0.040, +478
KHg5 (P6/mmm) -0.170, +478
K6TlF12 (R-3) -2.203, +480
KRbAu10 (Pmmm) -0.105, +481
Tl5Hg6 (C2/m) 0.010, +482
RbHg5 (P6/mmm) -0.165, +482
Rb2AuF6 (C2/m) -1.902, +486
Rb5Hg2F12 (C2/m) -1.968, +486
RbAu5 (P6/mmm) -0.091, +494
TlHg (Pm-3m) -0.016, +496
RbHg4Au (Cmcm) -0.139, +496
Rb2AuF6 (Fm-3m) -1.883, +505
TlAu (P21/m) 0.033, +507
TlHg (R-3m) -0.002, +509
Tl5Au6 (Cmmm) 0.078, +509
RbHg5 (Cmmm) -0.130, +517
TlAu (P63/mmc) 0.043, +518
K7Hg31 (P-6m2) -0.191, +518
TlAuF6 (P41212) -1.407, +524
Rb7Hg31 (P-6m2) -0.184, +524
Au2F (P1) -0.283, +524
TlAu (Pnma) 0.051, +525
Hg2F5 (P-1) -1.211, +536
Rb3HgF7 (Cm) -1.948, +550
Tl5Hg4 (P63/mcm) -0.006, +554
K3HgF7 (Cm) -1.942, +559
Tl4Hg3 (C2/m) -0.013, +560
Tl6Hg5 (C2/m) 0.010, +561
Rb3AuF8 (P63mc) -1.922, +563
K3Hg13 (Amm2) -0.157, +564
Tl5HgAu3 (C2/c) 0.029, +564
KHg4 (P4/mnc) -0.196, +567
Tl7Hg5 (C2/m) -0.017, +567
RbHg4 (I4/mmm) -0.193, +568
TlHgF6 (P-1) -1.369, +570
Rb5Hg19 (I4/m) -0.214, +576
RbHg3Au (Cmcm) -0.170, +576
Rb3Hg13 (Amm2) -0.143, +576
KHg4 (I4/mmm) -0.184, +579
K5Hg19 (I4/m) -0.212, +579
Rb2HgF6 (P-3m1) -1.817, +580
KHg3Au (Cmcm) -0.167, +581
Tl4Au3 (P-3) 0.040, +582
RbHg3F9 (P6/mmm) -1.377, +582
RbAu2F7 (C2/c) -1.455, +586
Tl3Hg2 (P4/mmm) -0.012, +586
Tl5Au4 (C2/m) 0.064, +591
KAu2F7 (C2/c) -1.450, +592
KRbHgF6 (P3m1) -1.805, +593
K3Hg11 (Immm) -0.219, +593
Rb3Hg11 (Immm) -0.213, +597
K2HgF6 (P-3m1) -1.799, +599
Rb2Hg5Au3 (Ibam) -0.140, +599
K6AuF12 (R-3) -2.034, +599
Tl3Hg2 (P-3m1) 0.001, +599
K2F3 (Imma) -2.252, +601
RbHg2Au2 (I4/mmm) -0.124, +607
Tl5Hg3 (P4/mmm) -0.012, +608
HgAu2F8 (P4/mcc) -1.155, +609
Rb2HgF6 (P21/c) -1.784, +612
Tl5HgAu2 (I4/mcm) 0.014, +615
K2Hg7 (P-3m1) -0.223, +617
K2Hg6Au (P-3m1) -0.214, +617
KAuF5 (P-1) -1.609, +617
KRbF3 (Imma) -2.233, +618
Tl7Au5 (Cm) 0.065, +618
RbHg4F12 (Im-3m) -1.311, +618
Rb2Hg7 (P-3m1) -0.218, +619
K2HgF6 (P21/c) -1.778, +620
KHg4F12 (Im-3m) -1.309, +621
HgAu2F8 (P21/c) -1.137, +627
Rb2Hg6Au (P-3m1) -0.200, +629
KTlHg4 (P6/mmm) -0.163, +630
K6HgF12 (R-3) -2.000, +637
Tl3Au2 (Pnma) 0.070, +639
Tl2Au (I4/mcm) 0.010, +641
Tl7Hg4 (P-6m2) 0.012, +641
K2Au7 (R-3m) -0.139, +643
Tl2Hg (Cmcm) -0.010, +646
Tl7Au4 (P-6m2) 0.049, +652
Tl2Au (C2/m) 0.022, +653
Tl5Au3 (Pbam) 0.063, +655
RbHg2F7 (Cmmm) -1.399, +657
Tl2Au (Fm-3m) 0.028, +659
Rb2F3 (Cmc21) -2.183, +665
Tl7Hg3 (C2/m) -0.005, +680
Tl2Au (I4/mcm) 0.050, +682
KHg2F7 (Cmmm) -1.371, +686
Tl5Hg2 (C2/m) -0.011, +687
K4Hg13 (C2/m) -0.197, +687
Rb2Au7 (R-3m) -0.091, +689
Tl5Hg2 (C2/c) -0.004, +694
Tl8Hg3 (C2/m) -0.010, +699
KHg2Au (Cmcm) -0.217, +699
Tl7Au3 (Im-3m) 0.038, +701
Tl5Au2 (C2/c) 0.040, +716
Rb3F5 (Fdd2) -2.104, +717
RbHg2Au (Cmcm) -0.194, +720
Rb2HgAu6 (R-3) -0.063, +724
KTl2Au4 (I4/mcm) -0.048, +725
K2TlHg6 (P-3m1) -0.210, +726
Tl3Au (Cmcm) 0.016, +726
Rb2TlHg6 (P-3m1) -0.207, +727
KHg3 (P63/mmc) -0.206, +728
Tl3Hg (Pm-3m) 0.001, +730
Rb2Hg5Au (Cmcm) -0.192, +731
RbHgF5 (C2/m) -1.505, +732
KAu3 (R-3m) -0.145, +734
RbTl2Au4 (I4/mcm) -0.037, +734
RbHg3 (P63/mmc) -0.197, +735
Rb3Tl2Hg9 (Immm) -0.197, +737
KHg3 (I4/mmm) -0.193, +742
AuF (Pnma) -0.467, +742
RbHg2F8 (P1) -1.342, +747
Tl7Hg2 (P-3m1) -0.005, +747
RbAuF6 (R-3m) -1.501, +748
K2RbAu9 (R-3m) -0.127, +751
KHg3 (Pm-3m) -0.183, +752
KAuF6 (R-3) -1.496, +754
KHg2F8 (P1) -1.332, +758
KAuF6 (R-3m) -1.490, +760
KHg2F8 (P-1) -1.328, +762
Tl4Hg (I4/m) -0.008, +764

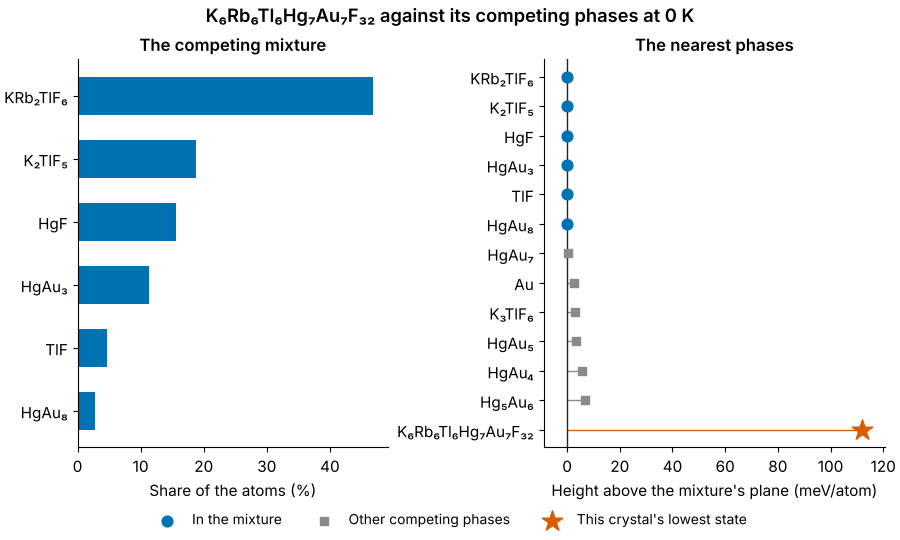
At 0 K the lowest state of K6Rb6Tl6Hg7Au7F32 lies 111.8 meV/atom above the lowest mixture of the competing phases that were tried, which by shares of the atoms is 47% KRb2TlF6, 19% K2TlF5, 16% HgF, 11% HgAu3, 4.7% TlF and 2.8% HgAu8. On the right, the lowest form of each nearby phase is set against a plane through the mixture's energies.

## The polymorphs against temperature

A polymorph is one ordered structure, or one framework with all its orderings, and states of nearly the same structure count as one. Its free energy is its static energy, with the free energy of its own orderings if it has any, plus harmonic vibrations, which for a framework are interpolated between those of up to three orderings. The symmetry copies of a framework's lowest ordering don't count as entropy in it, though some may remain where its symmetry wasn't found. Polymorphs don't mix: at each temperature the crystal takes the one of lowest free energy. The harmonic estimate flatters floppy frameworks, above all when hot, and knows nothing of melting. Orderings are worked out for only a few frameworks at most, so any other polymorph has no entropy of mixing, and its free energy is an upper bound.

The polymorphs in order of free energy at 300 K, with the space group (at a tolerance of its own, so it can differ from the other tables') and the volume in Å³/atom of the lowest state, and the energy in meV per atom above the products: static, and then the free energy at 100, 300, 600 and 900 K:
F1, P1, 18.89: +111.8; +111.8, +112.2, +112.1, +126.5 (orderings of one framework)
S36, P1, 19.17: +114.0; +113.8, +115.2, +118.0, +135.8
S48, P1, 19.18: +114.4; +114.4, +116.0, +118.8, +136.7
S57, P1, 19.20: +114.6; +114.8, +116.4, +119.6, +137.8
S73, P1, 19.22: +115.1; +115.1, +116.5, +119.4, +137.3
S95, P1, 19.30: +115.7; +115.7, +116.8, +119.3, +136.9
S82, P1, 18.79: +115.4; +115.5, +117.3, +120.8, +139.3
S117, P1, 19.17: +116.3; +116.1, +117.5, +120.3, +138.1
S208, P1, 18.96: +118.6; +117.6, +117.5, +118.0, +133.6
S103, P1, 18.92: +115.9; +115.9, +117.7, +121.0, +139.4
S157, P1, 19.23: +117.4; +116.9, +117.7, +119.6, +136.6
S222, P1, 18.77: +118.9; +117.9, +117.7, +118.0, +133.4 (its lowest state is S216)
S137, P1, 19.34: +116.8; +116.7, +118.1, +120.8, +138.7
S144, P1, 19.30: +116.9; +116.9, +118.2, +120.9, +138.7
S197, P1, 18.94: +118.5; +117.5, +118.2, +119.7, +136.2
S192, P1, 19.17: +118.2; +117.9, +118.8, +121.0, +138.2

Would K6Rb6Tl6Hg7Au7F32 split into other compounds? At each temperature in K, its lowest polymorph, that polymorph's free energy in meV per atom above the products', so that it splits where this is positive, and the reaction:
0 (static): S1, +111.8; 10 K6Rb6Tl6Hg7Au7F32 → 50 HgF + 15 TlF + 15 K2TlF5 + 30 KRb2TlF6 + 2 HgAu8 + 18 HgAu3
100: F1, +111.8; 5 K6Rb6Tl6Hg7Au7F32 → 5 K3TlF6 + 30 HgF + 15 KRb2TlF6 + 4 HgAu8 + HgAu3 + 10 TlF
200: F1, +112.2; 5 K6Rb6Tl6Hg7Au7F32 → 5 K3TlF6 + 30 HgF + 15 KRb2TlF6 + 4 HgAu8 + HgAu3 + 10 TlF
300: F1, +112.2; K6Rb6Tl6Hg7Au7F32 → K3TlF6 + 6 HgF + 3 KRb2TlF6 + HgAu7 + 2 TlF
450: F1, +111.9; K6Rb6Tl6Hg7Au7F32 → K3TlF6 + 6 HgF + 4 Au + 3 KRb2TlF6 + HgAu3 + 2 TlF
600: F1, +112.1; 4 K6Rb6Tl6Hg7Au7F32 → 3 K3TlF6 + 20 HgF + 28 Au + 12 KRb2TlF6 + 3 KTl3F6 + 8 Hg (gas)
750: F1, +117.4; 4 K6Rb6Tl6Hg7Au7F32 → 3 K3TlF6 + 20 HgF + 28 Au + 12 KRb2TlF6 + 3 KTl3F6 + 8 Hg (gas)
900: F1, +126.5; 6 K6Rb6Tl6Hg7Au7F32 → 7 K3TlF6 + 42 Au + 15 KRb2TlF6 + 6 RbHgF3 + 14 TlHgF3 + 22 Hg (gas)

In this potential, at 100 and 200 K K6Rb6Tl6Hg7Au7F32 is unstable, and would split into HgAu3, HgAu8, HgF, K3TlF6, KRb2TlF6 and TlF; at 300 K it is unstable, and would split into HgAu7, HgF, K3TlF6, KRb2TlF6 and TlF; at 450 K it is unstable, and would split into Au, HgAu3, HgF, K3TlF6, KRb2TlF6 and TlF; at 600 and 750 K it is unstable, and would split into Au, HgF, K3TlF6, KRb2TlF6, KTl3F6 and Hg gas; at 900 K it is unstable, and would split into Au, K3TlF6, KRb2TlF6, RbHgF3, TlHgF3 and Hg gas. The products are the lowest mixture of the competing phases at each temperature, as ordered harmonic solids or ideal gases at 1 bar. There are no liquids, so a temperature at which a gas appears is rough. They form no solid solutions, which flatters a hot crystal. Nothing here says how fast it would split. Among the products at 0 K, HgAu3 came from a known structure with an element swapped.

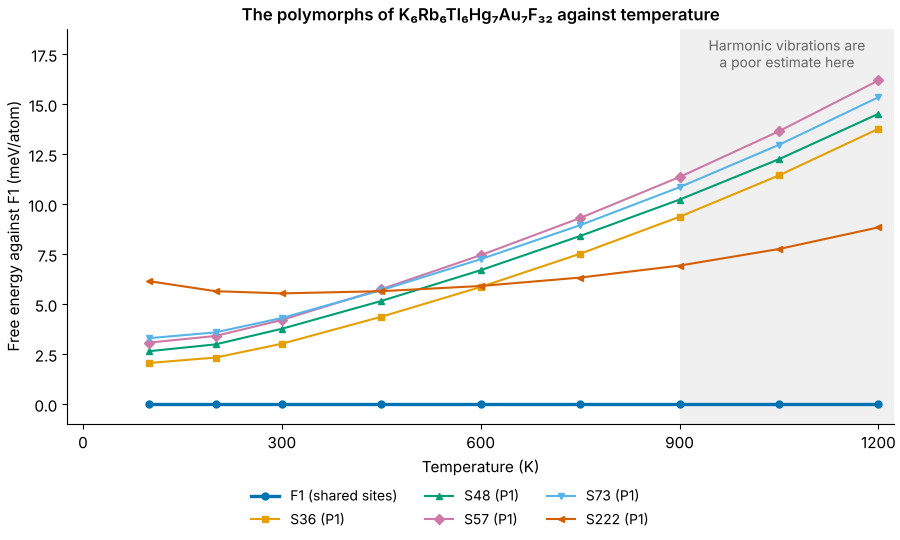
The free energies of 6 of the polymorphs that come near the lowest at some temperature up to 900 K, each with harmonic vibrations and any orderings of its own. The lowest is F1 from 100 to 900 K. The next is S36 at 300 K, 3.0 meV/atom higher, and S222 at 900 K, 6.9 meV/atom higher.

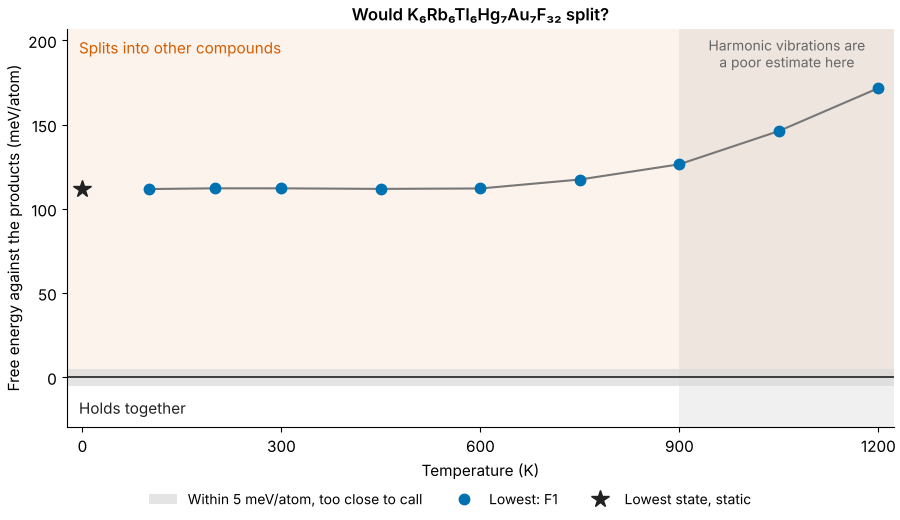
The free energy of the lowest polymorph against the lowest products at each temperature, in the learned potential with harmonic vibrations on both sides. It lies at +112.2 meV/atom at 300 K and +126.5 at 900 K. The products are HgAu7, HgF, K3TlF6, KRb2TlF6 and TlF at 300 K, and Au, K3TlF6, KRb2TlF6, RbHgF3, TlHgF3 and Hg gas at 900 K. By 1200 K they are Au, K3TlF6, KRb2TlF6, Hg gas, HgF2 gas and TlF gas. They form no solid solutions, and nothing is allowed to melt.
